# Thermal expansion and heat capacity: Ba12Zr2Ti2Si3Ge3Pb2O36, polymorph F1

The nominal charges in Ba12Zr2Ti2Si3Ge3Pb2O36 are Ba +2, Zr +4, Ti +4, Si +4, Ge +4, Pb +4 and O -2.

The phonons here are calculated in the learned interatomic potential that was used for the structure search.

A harmonic crystal doesn't expand. A real one does because its frequencies change with strain, so that straining it can lower the phonons' free energy at the cost of some elastic energy. Two routes are taken. The first expands to first order about the static structure, which gives every direction. The second finds the least of the free energy over several volumes, which also gives the bulk modulus against temperature, but it keeps the static shape of the cell at each volume. Neither includes the change of frequency that the phonons' own amplitudes bring.

Polymorph F1's values are those of ordering F1-1 (P1, 60 atoms) alone. It stands for 100% of the weight at 300 K, which is its own and that of any other orderings that weren't calculated and are assigned to it. It is periodic, so disorder among the sites isn't included.

## Polymorph F1

The ordering (P1, 60 atoms) was taken from DFT and relaxed again in the learned potential, since phonons need a structure at rest in the forces that are used. Its volume went from 14.393 to 14.251 Å³ per atom, a change of −1.0%, and the furthest that an atom moved within the cell was 0.052 Å. The conventional cell is then a = 9.980, b = 10.136 and c = 10.235 Å, with α = 60.7°, β = 80.9° and γ = 71.3°.

The force constants come from moving each of the 60 atoms of the primitive cell by ±0.02 Å along three axes, in a supercell of 2820 atoms whose shortest repeat is 37.3 Å. On a mesh of 6×6×6 wave vectors, which avoids Γ, the frequencies reach 31.26 THz and average 10.12 THz. The lowest is 0.22 THz, so none is imaginary.

The mesh's modes are spread as follows, per atom of the crystal. Each mode is divided among the elements by their shares of its kinetic energy.

| Frequency (THz) | All | O | Si | Ti | Ge | Zr | Ba | Pb |
| --- | --- | --- | --- | --- | --- | --- | --- | --- |
| 0.00 to 1.04 | 0.0066 | 0.0012 | 0.0002 | 0.0002 | 0.0004 | 0.0003 | 0.0036 | 0.0008 |
| 1.04 to 2.08 | 0.1225 | 0.0188 | 0.0016 | 0.0028 | 0.0040 | 0.0024 | 0.0866 | 0.0063 |
| 2.08 to 3.13 | 0.3397 | 0.0376 | 0.0023 | 0.0049 | 0.0085 | 0.0045 | 0.2646 | 0.0174 |
| 3.13 to 4.17 | 0.2921 | 0.0613 | 0.0032 | 0.0032 | 0.0119 | 0.0115 | 0.1680 | 0.0330 |
| 4.17 to 5.21 | 0.2227 | 0.1168 | 0.0040 | 0.0084 | 0.0229 | 0.0103 | 0.0426 | 0.0178 |
| 5.21 to 6.25 | 0.2343 | 0.1577 | 0.0088 | 0.0157 | 0.0178 | 0.0075 | 0.0182 | 0.0084 |
| 6.25 to 7.30 | 0.1943 | 0.1409 | 0.0090 | 0.0070 | 0.0160 | 0.0089 | 0.0064 | 0.0060 |
| 7.30 to 8.34 | 0.1886 | 0.1389 | 0.0068 | 0.0050 | 0.0093 | 0.0217 | 0.0029 | 0.0040 |
| 8.34 to 9.38 | 0.1545 | 0.1153 | 0.0033 | 0.0090 | 0.0063 | 0.0168 | 0.0018 | 0.0021 |
| 9.38 to 10.42 | 0.1627 | 0.1348 | 0.0020 | 0.0107 | 0.0083 | 0.0041 | 0.0012 | 0.0015 |
| 10.42 to 11.46 | 0.1276 | 0.1048 | 0.0017 | 0.0059 | 0.0104 | 0.0035 | 0.0009 | 0.0004 |
| 11.46 to 12.51 | 0.1069 | 0.0882 | 0.0027 | 0.0037 | 0.0084 | 0.0029 | 0.0009 | 0.0003 |
| 12.51 to 13.55 | 0.1009 | 0.0844 | 0.0027 | 0.0044 | 0.0061 | 0.0023 | 0.0008 | 0.0002 |
| 13.55 to 14.59 | 0.0818 | 0.0626 | 0.0168 | 0.0009 | 0.0004 | 0.0004 | 0.0005 | 0.0003 |
| 14.59 to 15.63 | 0.0492 | 0.0398 | 0.0078 | 0.0007 | 0.0002 | 0.0005 | 0.0002 | 0.0001 |
| 15.63 to 16.68 | 0.0599 | 0.0401 | 0.0175 | 0.0008 | 0.0002 | 0.0006 | 0.0002 | 0.0004 |
| 16.68 to 17.72 | 0.0394 | 0.0356 | 0.0013 | 0.0012 | 0.0002 | 0.0004 | 0.0001 | 0.0005 |
| 17.72 to 18.76 | 0.0247 | 0.0232 | 0.0004 | 0.0003 | 0.0002 | 0.0003 | 0.0000 | 0.0002 |
| 18.76 to 19.80 | 0.0250 | 0.0228 | 0.0009 | 0.0005 | 0.0003 | 0.0004 | 0.0001 | 0.0000 |
| 19.80 to 20.84 | 0.0630 | 0.0570 | 0.0002 | 0.0015 | 0.0041 | 0.0001 | 0.0000 | 0.0000 |
| 20.84 to 21.89 | 0.0309 | 0.0251 | 0.0003 | 0.0042 | 0.0011 | 0.0001 | 0.0000 | 0.0000 |
| 21.89 to 22.93 | 0.0355 | 0.0290 | 0.0019 | 0.0031 | 0.0014 | 0.0001 | 0.0000 | 0.0000 |
| 22.93 to 23.97 | 0.0540 | 0.0445 | 0.0020 | 0.0019 | 0.0055 | 0.0001 | 0.0000 | 0.0000 |
| 23.97 to 25.01 | 0.0838 | 0.0702 | 0.0064 | 0.0027 | 0.0041 | 0.0002 | 0.0001 | 0.0000 |
| 25.01 to 26.06 | 0.0503 | 0.0410 | 0.0070 | 0.0008 | 0.0013 | 0.0002 | 0.0001 | 0.0000 |
| 26.06 to 27.10 | 0.0855 | 0.0724 | 0.0120 | 0.0002 | 0.0006 | 0.0001 | 0.0001 | 0.0001 |
| 27.10 to 28.14 | 0.0137 | 0.0102 | 0.0033 | 0.0000 | 0.0001 | 0.0000 | 0.0000 | 0.0000 |
| 29.18 to 30.22 | 0.0162 | 0.0085 | 0.0077 | 0.0000 | 0.0000 | 0.0000 | 0.0000 | 0.0000 |
| 30.22 to 31.27 | 0.0338 | 0.0175 | 0.0163 | 0.0000 | 0.0000 | 0.0000 | 0.0000 | 0.0000 |

### Heat capacity and entropy

With x = hν/kT, a mode adds k·x²eˣ/(eˣ − 1)² to the heat capacity, k[x/(eˣ − 1) − ln(1 − e⁻ˣ)] to the entropy, and hν/2 + kT ln(1 − e⁻ˣ) to the free energy. These are averaged over the mesh, and given per atom. The mean square frequency is 159.07 THz², which corresponds to a Debye temperature of (h/k)·√(5⟨ν²⟩/3) = 781 K.

| T (K) | Free energy (meV) | Energy (meV) | Entropy (k) | Cv (k) | Cv (J/(g K)) |
| --- | --- | --- | --- | --- | --- |
| 0 | 62.75 | 62.75 | 0.0000 | 0.0000 | 0.0000 |
| 30 | 62.71 | 62.90 | 0.0742 | 0.2082 | 0.0323 |
| 40 | 62.61 | 63.15 | 0.1558 | 0.3682 | 0.0571 |
| 50 | 62.43 | 63.53 | 0.2553 | 0.5286 | 0.0819 |
| 75 | 61.58 | 65.08 | 0.5406 | 0.8933 | 0.1385 |
| 100 | 60.09 | 67.34 | 0.8406 | 1.1966 | 0.1855 |
| 125 | 57.96 | 70.19 | 1.1352 | 1.4447 | 0.2239 |
| 150 | 55.21 | 73.53 | 1.4172 | 1.6482 | 0.2555 |
| 200 | 47.97 | 81.34 | 1.9365 | 1.9592 | 0.3037 |
| 250 | 38.61 | 90.29 | 2.3990 | 2.1831 | 0.3384 |
| 300 | 27.36 | 100.07 | 2.8124 | 2.3485 | 0.3640 |
| 350 | 14.43 | 110.47 | 3.1842 | 2.4727 | 0.3833 |
| 400 | −0.03 | 121.34 | 3.5208 | 2.5672 | 0.3979 |
| 450 | −15.87 | 132.56 | 3.8276 | 2.6400 | 0.4092 |
| 500 | −32.97 | 144.06 | 4.1088 | 2.6968 | 0.4180 |
| 600 | −70.59 | 167.68 | 4.6082 | 2.7779 | 0.4306 |
| 700 | −112.20 | 191.86 | 5.0407 | 2.8312 | 0.4388 |
| 800 | −157.31 | 216.42 | 5.4213 | 2.8678 | 0.4445 |
| 900 | −205.52 | 241.25 | 5.7606 | 2.8938 | 0.4485 |
| 1000 | −256.50 | 266.28 | 6.0666 | 2.9130 | 0.4515 |

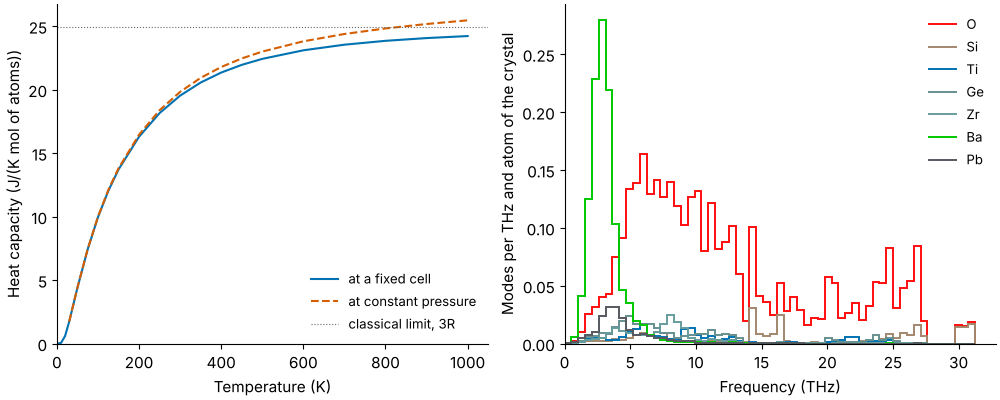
The lattice's heat capacity in F1 (left), and the density of the phonons from which it comes, divided among the elements by their shares of each mode's kinetic energy (right).

### Stiffness

The cell was strained by ±0.6% in each of the six Voigt directions, with shears as engineering strains, and its atoms were relaxed each time. x, y and z are the Cartesian axes in which the conventional cell's unit vectors are a = (1.000, 0.000, 0.000), b = (0.320, 0.947, 0.000), c = (0.158, 0.464, 0.872). Stresses are in GPa, and positive in tension.

| Strain | xx | yy | zz | yz | xz | xy | Energy (meV/atom) | Largest shift (Å) |
| --- | --- | --- | --- | --- | --- | --- | --- | --- |
| +xx | 1.273 | 0.317 | 0.348 | 0.013 | 0.011 | −0.041 | 0.345 | 0.019 |
| −xx | −1.333 | −0.331 | −0.355 | −0.007 | −0.011 | 0.048 | 0.356 | 0.014 |
| +yy | 0.322 | 1.057 | 0.231 | 0.002 | −0.001 | −0.029 | 0.287 | 0.020 |
| −yy | −0.326 | −1.108 | −0.233 | −0.001 | 0.000 | 0.026 | 0.296 | 0.021 |
| +zz | 0.344 | 0.228 | 0.985 | −0.015 | 0.017 | −0.016 | 0.267 | 0.018 |
| −zz | −0.359 | −0.235 | −1.028 | 0.017 | −0.018 | 0.009 | 0.275 | 0.018 |
| +yz | 0.006 | −0.003 | −0.021 | 0.244 | −0.005 | 0.019 | 0.068 | 0.029 |
| −yz | −0.013 | −0.006 | 0.011 | −0.252 | 0.003 | −0.021 | 0.069 | 0.025 |
| +xz | 0.007 | −0.004 | 0.010 | −0.004 | 0.361 | 0.000 | 0.099 | 0.010 |
| −xz | −0.015 | −0.003 | −0.024 | 0.004 | −0.360 | −0.001 | 0.098 | 0.011 |
| +xy | −0.050 | −0.030 | −0.015 | 0.022 | 0.001 | 0.311 | 0.085 | 0.014 |
| −xy | 0.038 | 0.026 | 0.010 | −0.019 | −0.001 | −0.311 | 0.085 | 0.013 |

Each column of the stiffness is the difference between two such stresses over 0.012. So C₁₁ = (1.273 − (−1.333))/0.012 = 217.2 GPa. Making the matrix symmetric and giving it the relaxed structure's symmetry changes no entry by more than 0.1 GPa.

| C (GPa) | xx | yy | zz | yz | xz | xy |
| --- | --- | --- | --- | --- | --- | --- |
| xx | 217.2 | 54.0 | 58.6 | 1.7 | 1.9 | −7.4 |
| yy | 54.0 | 180.4 | 38.6 | 0.2 | −0.1 | −4.6 |
| zz | 58.6 | 38.6 | 167.8 | −2.7 | 2.9 | −2.1 |
| yz | 1.7 | 0.2 | −2.7 | 41.3 | −0.6 | 3.4 |
| xz | 1.9 | −0.1 | 2.9 | −0.6 | 60.0 | 0.1 |
| xy | −7.4 | −4.6 | −2.1 | 3.4 | 0.1 | 51.8 |

Its least eigenvalue is 40.1 GPa, so it resists every strain. Its inverse is the compliance S, and one over the sum of S's upper left nine entries is the static bulk modulus under even pressure, 94.0 GPa.

### Grüneisen parameters

The force constants were calculated again in each of the twelve strained cells. A mode with eigenvector e and angular frequency ω then has γᵢ = −⟨e|∂D/∂εᵢ|e⟩/(2ω²) = −∂ln ω/∂εᵢ, where D is the dynamical matrix, and its volume parameter is the mean of γ along x, y and z. The optical modes at Γ are these. Modes within 0.005 THz share their mean. No separate long-range electric term is added to the phonons, so the splitting of longitudinal from transverse optical modes is missing at Γ and rough near it.

| Mode | THz | Mostly | γ xx | γ yy | γ zz | γ volume |
| --- | --- | --- | --- | --- | --- | --- |
| 4 | 1.50 | O 62% | 9.04 | 2.01 | 3.81 | 4.95 |
| 5 | 1.56 | Ba 80% | 8.23 | 5.11 | 8.31 | 7.22 |
| 6 | 1.71 | Ba 82% | 4.18 | 3.31 | 9.44 | 5.64 |
| 7 | 1.98 | Ba 86% | 4.06 | 2.20 | 2.93 | 3.06 |
| 8 | 2.01 | Ba 77% | 2.36 | 1.73 | 2.60 | 2.23 |
| 9 | 2.06 | Ba 76% | 2.68 | 1.80 | 2.65 | 2.38 |
| 10 | 2.21 | Ba 86% | 3.93 | 2.42 | 3.67 | 3.34 |
| 11 | 2.30 | Ba 82% | 2.30 | 2.37 | 2.97 | 2.55 |
| 12 | 2.38 | Ba 78% | 2.48 | 1.21 | 3.11 | 2.27 |
| 13 | 2.39 | Ba 79% | 2.48 | 1.21 | 3.11 | 2.27 |
| 14 | 2.43 | Ba 76% | 2.62 | 0.96 | 2.72 | 2.10 |
| 15 | 2.52 | Ba 85% | 1.87 | 2.26 | 2.22 | 2.11 |
| 16 | 2.54 | Ba 86% | 1.69 | 3.05 | 2.55 | 2.43 |
| 17 | 2.61 | Ba 87% | 2.34 | 2.12 | 2.18 | 2.21 |
| 18 | 2.62 | Ba 82% | 3.16 | 1.12 | 2.01 | 2.10 |
| 19 | 2.64 | Ba 77% | 3.12 | 1.84 | 2.27 | 2.41 |
| 20 | 2.68 | Ba 86% | 1.81 | 3.10 | 1.77 | 2.23 |
| 21 | 2.72 | Ba 82% | 1.76 | 2.25 | 1.26 | 1.75 |
| 22 | 2.83 | Ba 67% | 1.77 | 1.69 | 2.05 | 1.84 |
| 23 | 2.93 | Ba 73% | 2.86 | 1.20 | 1.30 | 1.79 |
| 24 | 2.95 | Ba 76% | 1.79 | 1.75 | 2.49 | 2.01 |
| 25 | 2.98 | Ba 81% | 2.76 | 1.49 | 1.07 | 1.77 |
| 26 | 3.02 | Ba 79% | 2.10 | 1.31 | 1.13 | 1.51 |
| 27 | 3.04 | Ba 85% | 2.55 | 1.24 | 1.35 | 1.71 |
| 28 | 3.07 | Ba 77% | 2.35 | 1.52 | 1.05 | 1.64 |
| 29 | 3.15 | Ba 85% | 2.09 | 1.18 | 1.97 | 1.75 |
| 30 | 3.19 | Ba 56% | 2.98 | 1.53 | 2.77 | 2.43 |
| 31 | 3.27 | Ba 86% | 2.10 | 1.29 | 2.03 | 1.81 |
| 32 | 3.31 | Ba 79% | 2.40 | 1.69 | 0.88 | 1.66 |
| 33 | 3.40 | Ba 91% | 2.48 | 3.06 | 0.94 | 2.16 |
| 34 | 3.43 | Ba 81% | 1.75 | 2.49 | 2.08 | 2.11 |
| 35 | 3.47 | Ba 47% | 2.22 | 2.67 | 1.41 | 2.10 |
| 36 | 3.53 | Ba 71% | 2.12 | 0.85 | 1.16 | 1.38 |
| 37 | 3.56 | Ba 49% | 1.58 | 1.48 | 1.91 | 1.66 |
| 38 | 3.63 | Ba 82% | 1.51 | 1.46 | 1.45 | 1.47 |
| 39 | 3.70 | Ba 54% | 1.14 | 1.44 | 2.85 | 1.81 |
| 40 | 3.76 | O 49% | 3.22 | 1.34 | 1.54 | 2.03 |
| 41 | 3.79 | O 29% | 1.90 | 2.67 | 1.68 | 2.09 |
| 42 | 3.84 | Ba 62% | 2.28 | 0.28 | 0.84 | 1.13 |
| 43 | 3.89 | Ba 33% | 1.28 | 1.55 | 1.92 | 1.58 |
| 44 | 3.94 | Ba 39% | 2.32 | 1.08 | 1.26 | 1.55 |
| 45 | 4.06 | Ba 47% | 2.46 | 1.68 | −0.04 | 1.37 |
| 46 | 4.18 | O 49% | 2.67 | 0.94 | 2.01 | 1.88 |
| 47 | 4.30 | Ba 45% | 1.18 | 1.98 | 1.67 | 1.61 |
| 48 | 4.41 | Ba 38% | 2.51 | 1.27 | 1.70 | 1.83 |
| 49 | 4.42 | O 60% | 2.33 | 1.61 | 1.81 | 1.92 |
| 50 | 4.51 | O 63% | 2.08 | 1.97 | 1.58 | 1.88 |
| 51 | 4.58 | O 41% | 0.95 | 2.38 | 1.18 | 1.50 |
| 52 | 4.69 | O 56% | 2.35 | 1.39 | 1.75 | 1.83 |
| 53 | 4.77 | O 42% | 2.19 | 1.44 | 1.60 | 1.74 |
| 54 | 4.82 | O 49% | 2.12 | 1.26 | 1.88 | 1.75 |
| 55 | 4.92 | O 53% | 1.80 | 1.25 | 1.91 | 1.65 |
| 56 | 4.99 | O 46% | 2.21 | 1.39 | 1.41 | 1.67 |
| 57 | 5.08 | O 62% | 1.89 | 0.96 | 1.55 | 1.47 |
| 58 | 5.22 | O 55% | 2.24 | 1.74 | 1.75 | 1.91 |
| 59 | 5.26 | O 61% | 1.27 | 1.10 | 1.87 | 1.42 |
| 60 | 5.30 | O 57% | 1.79 | 1.45 | 1.53 | 1.59 |
| 61 | 5.41 | O 67% | 1.51 | 1.41 | 1.97 | 1.63 |
| 62 | 5.42 | O 57% | 1.46 | 1.62 | 2.09 | 1.72 |
| 63 | 5.45 | O 66% | 1.42 | 1.23 | 1.69 | 1.45 |
| 64 | 5.52 | O 62% | 1.54 | 1.51 | 1.54 | 1.53 |
| 65 | 5.59 | O 67% | 1.24 | 1.56 | 1.60 | 1.47 |
| 66 | 5.65 | O 64% | 1.61 | 1.50 | 1.28 | 1.46 |
| 67 | 5.73 | O 63% | 1.54 | 1.21 | 1.10 | 1.29 |
| 68 | 5.77 | O 79% | 1.44 | 1.72 | 0.92 | 1.36 |
| 69 | 5.88 | O 73% | 1.62 | 1.11 | 1.25 | 1.32 |
| 70 | 5.92 | O 70% | 1.88 | 1.50 | 1.38 | 1.59 |
| 71 | 5.99 | O 81% | 1.34 | 1.61 | 1.04 | 1.33 |
| 72 | 6.08 | O 66% | 1.71 | 1.39 | 1.46 | 1.52 |
| 73 | 6.13 | O 73% | 1.14 | 2.15 | 1.05 | 1.45 |
| 74 | 6.20 | O 70% | 1.73 | 1.57 | 1.46 | 1.59 |
| 75 | 6.26 | O 75% | 1.16 | 2.23 | 0.60 | 1.33 |
| 76 | 6.42 | O 72% | 0.56 | 1.62 | 1.03 | 1.07 |
| 77 | 6.51 | O 82% | 1.63 | 1.50 | 1.55 | 1.56 |
| 78 | 6.74 | O 59% | 2.07 | 0.88 | 0.78 | 1.24 |
| 79 | 6.75 | O 79% | 1.75 | 1.03 | 1.14 | 1.31 |
| 80 | 6.85 | O 72% | 1.51 | 1.49 | 1.81 | 1.60 |
| 81 | 6.99 | O 75% | 1.52 | 1.41 | 1.59 | 1.51 |
| 82 | 7.02 | O 72% | 1.83 | 1.40 | 1.65 | 1.63 |
| 83 | 7.09 | O 83% | 0.87 | 1.51 | 1.42 | 1.26 |
| 84 | 7.11 | O 73% | 1.75 | 1.03 | 0.68 | 1.15 |
| 85 | 7.22 | O 76% | 1.24 | 1.59 | 1.43 | 1.42 |
| 86 | 7.29 | O 80% | 1.71 | 1.31 | 1.31 | 1.45 |
| 87 | 7.40 | O 76% | 1.49 | 2.00 | 0.99 | 1.50 |
| 88 | 7.46 | O 75% | 1.40 | 1.65 | 1.30 | 1.45 |
| 89 | 7.61 | O 61% | 2.37 | 1.39 | 0.87 | 1.54 |
| 90 | 7.74 | O 66% | 1.26 | 1.14 | 1.02 | 1.14 |
| 91 | 7.82 | O 65% | 1.75 | 1.56 | 0.86 | 1.39 |
| 92 | 8.04 | O 86% | 1.57 | 1.17 | 1.09 | 1.28 |
| 93 | 8.09 | O 79% | 1.30 | 0.95 | 1.01 | 1.09 |
| 94 | 8.19 | O 85% | 1.59 | 0.58 | 0.40 | 0.86 |
| 95 | 8.21 | O 75% | 1.28 | 0.77 | 1.14 | 1.06 |
| 96 | 8.27 | O 79% | 1.31 | 0.68 | 0.83 | 0.94 |
| 97 | 8.42 | O 58% | 0.97 | 0.99 | 1.48 | 1.15 |
| 98 | 8.53 | O 75% | 1.53 | 0.61 | 0.58 | 0.91 |
| 99 | 8.62 | O 71% | 1.15 | 0.89 | 0.57 | 0.87 |
| 100 | 8.63 | O 71% | 1.34 | 0.70 | 0.40 | 0.81 |
| 101 | 8.68 | O 81% | 0.91 | 0.91 | 0.77 | 0.86 |
| 102 | 8.86 | O 85% | 1.05 | 0.51 | 0.33 | 0.63 |
| 103 | 8.93 | O 66% | 1.88 | 1.12 | 0.91 | 1.31 |
| 104 | 9.16 | O 85% | 1.14 | 0.62 | 0.61 | 0.79 |
| 105 | 9.32 | O 67% | 1.46 | 0.89 | 1.01 | 1.12 |
| 106 | 9.37 | O 76% | 1.05 | 0.66 | 0.70 | 0.80 |
| 107 | 9.51 | O 82% | 1.21 | 1.01 | 0.62 | 0.94 |
| 108 | 9.55 | O 87% | 0.77 | 0.57 | 0.80 | 0.71 |
| 109 | 9.62 | O 61% | 1.77 | 1.41 | 0.72 | 1.30 |
| 110 | 9.74 | O 83% | 0.95 | 0.43 | 0.59 | 0.65 |
| 111 | 9.92 | O 86% | 0.99 | 0.60 | 0.52 | 0.70 |
| 112 | 9.97 | O 89% | 0.76 | 0.67 | 0.53 | 0.65 |
| 113 | 10.05 | O 91% | 0.92 | 0.63 | 0.49 | 0.68 |
| 114 | 10.15 | O 81% | 0.99 | 0.78 | 0.65 | 0.81 |
| 115 | 10.18 | O 81% | 0.69 | 0.43 | 0.37 | 0.50 |
| 116 | 10.28 | O 77% | 1.23 | 0.90 | 0.61 | 0.91 |
| 117 | 10.56 | O 76% | 1.20 | 1.18 | 0.80 | 1.06 |
| 118 | 10.78 | O 77% | 0.91 | 0.54 | 0.33 | 0.60 |
| 119 | 10.81 | O 81% | 0.80 | 0.67 | 0.29 | 0.59 |
| 120 | 11.06 | O 90% | 0.74 | 0.70 | 0.54 | 0.66 |
| 121 | 11.19 | O 84% | 0.81 | 0.73 | 0.57 | 0.70 |
| 122 | 11.31 | O 88% | 0.63 | 0.66 | 0.77 | 0.69 |
| 123 | 11.46 | O 84% | 0.67 | 0.73 | 0.69 | 0.70 |
| 124 | 11.53 | O 89% | 0.65 | 0.68 | 0.59 | 0.64 |
| 125 | 11.74 | O 81% | 0.73 | 0.56 | 0.38 | 0.56 |
| 126 | 11.85 | O 85% | 0.87 | 0.75 | 0.47 | 0.70 |
| 127 | 11.93 | O 78% | 0.80 | 0.50 | 0.61 | 0.64 |
| 128 | 12.12 | O 86% | 0.68 | 0.93 | 0.73 | 0.78 |
| 129 | 12.26 | O 79% | 0.94 | 0.84 | 0.69 | 0.82 |
| 130 | 12.42 | O 82% | 0.83 | 0.74 | 0.51 | 0.69 |
| 131 | 12.69 | O 83% | 0.78 | 0.57 | 0.46 | 0.60 |
| 132 | 12.74 | O 73% | 0.83 | 0.47 | 0.42 | 0.57 |
| 133 | 12.88 | O 82% | 0.78 | 0.56 | 0.52 | 0.62 |
| 134 | 13.00 | O 89% | 0.79 | 0.77 | 0.63 | 0.73 |
| 135 | 13.23 | O 94% | 1.65 | 1.65 | 1.35 | 1.55 |
| 136 | 13.45 | O 85% | 0.68 | 0.71 | 0.61 | 0.67 |
| 137 | 14.05 | O 69% | 0.29 | 0.19 | 0.01 | 0.16 |
| 138 | 14.24 | O 67% | 0.30 | 0.21 | 0.02 | 0.18 |
| 139 | 14.38 | O 75% | 0.27 | 0.25 | 0.67 | 0.40 |
| 140 | 14.60 | O 71% | 0.39 | 0.12 | 0.39 | 0.30 |
| 141 | 14.64 | O 76% | 0.33 | 0.24 | 0.68 | 0.42 |
| 142 | 15.42 | O 93% | 2.64 | 1.88 | 0.55 | 1.69 |
| 143 | 15.45 | O 82% | 0.91 | 0.84 | 0.46 | 0.73 |
| 144 | 15.75 | O 90% | 1.96 | 1.80 | 1.23 | 1.66 |
| 145 | 16.11 | O 59% | 0.33 | 0.40 | 0.20 | 0.31 |
| 146 | 16.23 | O 61% | 0.38 | 0.49 | 0.27 | 0.38 |
| 147 | 16.58 | O 57% | 0.68 | 0.12 | 0.24 | 0.35 |
| 148 | 17.12 | O 97% | 1.25 | 2.31 | 3.33 | 2.30 |
| 149 | 17.28 | O 89% | 2.51 | 1.74 | 0.60 | 1.62 |
| 150 | 17.78 | O 96% | 1.11 | 2.11 | 2.56 | 1.93 |
| 151 | 18.52 | O 92% | 1.60 | 1.81 | 1.90 | 1.77 |
| 152 | 19.30 | O 92% | 1.30 | 1.30 | 1.16 | 1.25 |
| 153 | 19.95 | O 90% | 0.49 | −0.21 | 0.41 | 0.23 |
| 154 | 20.00 | O 91% | 0.60 | −0.02 | 0.36 | 0.31 |
| 155 | 20.67 | O 92% | 1.26 | 0.38 | 0.57 | 0.74 |
| 156 | 20.83 | O 84% | 0.11 | −0.21 | 0.02 | −0.03 |
| 157 | 20.92 | O 90% | 0.87 | 0.27 | 0.49 | 0.54 |
| 158 | 21.57 | O 85% | 0.30 | −0.05 | 0.20 | 0.15 |
| 159 | 22.01 | O 74% | −0.13 | −0.38 | −0.57 | −0.36 |
| 160 | 22.84 | O 82% | 0.87 | 0.40 | 0.93 | 0.74 |
| 161 | 23.26 | O 80% | 0.33 | 0.05 | −0.08 | 0.10 |
| 162 | 23.58 | O 82% | 0.61 | 0.28 | 0.42 | 0.44 |
| 163 | 23.73 | O 83% | 0.57 | 0.19 | 0.33 | 0.36 |
| 164 | 24.04 | O 87% | 0.24 | 0.27 | 0.04 | 0.19 |
| 165 | 24.44 | O 76% | 0.62 | 0.69 | 0.54 | 0.62 |
| 166 | 24.46 | O 81% | 0.58 | 0.60 | 0.42 | 0.53 |
| 167 | 24.55 | O 85% | 0.49 | 0.20 | 0.31 | 0.33 |
| 168 | 24.73 | O 90% | 0.42 | 0.53 | 0.26 | 0.40 |
| 169 | 25.07 | O 81% | 0.42 | 0.37 | 0.22 | 0.34 |
| 170 | 25.61 | O 79% | 0.71 | 0.78 | 0.59 | 0.69 |
| 171 | 25.66 | O 87% | 0.41 | 0.22 | 0.27 | 0.30 |
| 172 | 26.03 | O 76% | 0.80 | 0.84 | 0.78 | 0.81 |
| 173 | 26.24 | O 89% | 0.81 | 0.81 | 0.74 | 0.78 |
| 174 | 26.61 | O 89% | 0.58 | 0.29 | 0.69 | 0.52 |
| 175 | 26.76 | O 85% | 0.92 | 0.35 | 0.30 | 0.52 |
| 176 | 26.80 | O 84% | 0.39 | 0.12 | 0.07 | 0.19 |
| 177 | 27.14 | O 77% | 0.74 | 0.25 | 0.10 | 0.36 |
| 178 | 30.01 | O 52% | 0.24 | 0.56 | 0.25 | 0.35 |
| 179 | 30.56 | O 52% | 0.37 | 0.21 | 0.36 | 0.31 |
| 180 | 30.99 | O 52% | 0.43 | 0.26 | 0.34 | 0.35 |

Over the whole mesh, with the branches numbered by frequency at each wave vector:

| Branch | Range (THz) | Mean γ | Its standard deviation | Heat capacity at 300 K (k) | Mostly |
| --- | --- | --- | --- | --- | --- |
| 1 | 0.22 to 1.61 | 3.32 | 1.39 | 0.997 | Ba 60% |
| 2 | 0.36 to 1.68 | 3.39 | 1.46 | 0.996 | Ba 67% |
| 3 | 0.56 to 1.74 | 4.16 | 1.69 | 0.995 | Ba 70% |
| 4 | 1.48 to 1.84 | 3.70 | 1.24 | 0.994 | Ba 70% |
| 5 | 1.60 to 1.93 | 3.36 | 0.87 | 0.993 | Ba 71% |
| 6 | 1.73 to 2.01 | 3.13 | 0.79 | 0.992 | Ba 72% |
| 7 | 1.84 to 2.08 | 2.76 | 0.55 | 0.992 | Ba 74% |
| 8 | 1.96 to 2.16 | 2.62 | 0.38 | 0.991 | Ba 75% |
| 9 | 2.03 to 2.22 | 2.66 | 0.48 | 0.990 | Ba 78% |
| 10 | 2.13 to 2.28 | 2.63 | 0.35 | 0.990 | Ba 80% |
| 11 | 2.18 to 2.30 | 2.48 | 0.27 | 0.989 | Ba 81% |
| 12 | 2.27 to 2.37 | 2.42 | 0.22 | 0.989 | Ba 79% |
| 13 | 2.29 to 2.44 | 2.40 | 0.21 | 0.988 | Ba 80% |
| 14 | 2.37 to 2.49 | 2.31 | 0.21 | 0.988 | Ba 80% |
| 15 | 2.42 to 2.55 | 2.21 | 0.19 | 0.987 | Ba 79% |
| 16 | 2.47 to 2.62 | 2.22 | 0.19 | 0.986 | Ba 80% |
| 17 | 2.51 to 2.67 | 2.24 | 0.18 | 0.986 | Ba 78% |
| 18 | 2.55 to 2.71 | 2.10 | 0.20 | 0.985 | Ba 78% |
| 19 | 2.61 to 2.76 | 2.05 | 0.18 | 0.985 | Ba 79% |
| 20 | 2.68 to 2.80 | 1.99 | 0.20 | 0.984 | Ba 79% |
| 21 | 2.72 to 2.88 | 2.02 | 0.23 | 0.983 | Ba 77% |
| 22 | 2.79 to 2.91 | 1.93 | 0.17 | 0.983 | Ba 78% |
| 23 | 2.84 to 2.96 | 1.96 | 0.16 | 0.982 | Ba 78% |
| 24 | 2.88 to 3.02 | 1.96 | 0.13 | 0.982 | Ba 78% |
| 25 | 2.92 to 3.03 | 1.92 | 0.16 | 0.981 | Ba 76% |
| 26 | 2.97 to 3.07 | 1.93 | 0.16 | 0.981 | Ba 74% |
| 27 | 3.02 to 3.12 | 1.85 | 0.15 | 0.980 | Ba 73% |
| 28 | 3.05 to 3.15 | 1.84 | 0.15 | 0.980 | Ba 73% |
| 29 | 3.08 to 3.20 | 1.79 | 0.14 | 0.979 | Ba 73% |
| 30 | 3.12 to 3.24 | 1.81 | 0.14 | 0.979 | Ba 74% |
| 31 | 3.18 to 3.29 | 1.78 | 0.13 | 0.978 | Ba 75% |
| 32 | 3.24 to 3.35 | 1.79 | 0.16 | 0.977 | Ba 75% |
| 33 | 3.27 to 3.40 | 1.77 | 0.16 | 0.977 | Ba 75% |
| 34 | 3.32 to 3.45 | 1.73 | 0.15 | 0.976 | Ba 73% |
| 35 | 3.37 to 3.54 | 1.67 | 0.13 | 0.975 | Ba 69% |
| 36 | 3.40 to 3.57 | 1.69 | 0.15 | 0.974 | Ba 62% |
| 37 | 3.45 to 3.63 | 1.69 | 0.13 | 0.974 | Ba 60% |
| 38 | 3.54 to 3.68 | 1.69 | 0.13 | 0.973 | Ba 59% |
| 39 | 3.61 to 3.76 | 1.74 | 0.19 | 0.972 | Ba 52% |
| 40 | 3.65 to 3.81 | 1.83 | 0.20 | 0.970 | Ba 48% |
| 41 | 3.74 to 3.88 | 1.77 | 0.16 | 0.970 | Ba 45% |
| 42 | 3.79 to 3.94 | 1.77 | 0.16 | 0.969 | Ba 42% |
| 43 | 3.85 to 4.01 | 1.66 | 0.17 | 0.968 | Ba 39% |
| 44 | 3.93 to 4.08 | 1.67 | 0.14 | 0.966 | Ba 38% |
| 45 | 4.00 to 4.15 | 1.61 | 0.14 | 0.965 | O 37% |
| 46 | 4.07 to 4.31 | 1.63 | 0.13 | 0.964 | O 35% |
| 47 | 4.12 to 4.34 | 1.65 | 0.13 | 0.963 | O 39% |
| 48 | 4.22 to 4.43 | 1.78 | 0.15 | 0.961 | O 43% |
| 49 | 4.34 to 4.51 | 1.75 | 0.16 | 0.959 | O 44% |
| 50 | 4.42 to 4.57 | 1.78 | 0.17 | 0.958 | O 47% |
| 51 | 4.48 to 4.64 | 1.77 | 0.15 | 0.957 | O 50% |
| 52 | 4.57 to 4.73 | 1.83 | 0.12 | 0.955 | O 54% |
| 53 | 4.67 to 4.81 | 1.80 | 0.11 | 0.953 | O 57% |
| 54 | 4.73 to 4.89 | 1.75 | 0.13 | 0.952 | O 57% |
| 55 | 4.80 to 4.99 | 1.66 | 0.12 | 0.950 | O 54% |
| 56 | 4.90 to 5.08 | 1.62 | 0.12 | 0.949 | O 57% |
| 57 | 4.97 to 5.14 | 1.63 | 0.11 | 0.947 | O 58% |
| 58 | 5.00 to 5.22 | 1.60 | 0.11 | 0.946 | O 62% |
| 59 | 5.08 to 5.26 | 1.58 | 0.10 | 0.945 | O 62% |
| 60 | 5.14 to 5.33 | 1.55 | 0.11 | 0.943 | O 65% |
| 61 | 5.21 to 5.44 | 1.52 | 0.10 | 0.942 | O 67% |
| 62 | 5.31 to 5.50 | 1.48 | 0.12 | 0.940 | O 66% |
| 63 | 5.38 to 5.59 | 1.46 | 0.11 | 0.938 | O 66% |
| 64 | 5.50 to 5.69 | 1.42 | 0.10 | 0.936 | O 65% |
| 65 | 5.57 to 5.72 | 1.40 | 0.10 | 0.935 | O 67% |
| 66 | 5.67 to 5.80 | 1.41 | 0.08 | 0.933 | O 68% |
| 67 | 5.71 to 5.88 | 1.38 | 0.10 | 0.931 | O 69% |
| 68 | 5.79 to 5.94 | 1.37 | 0.11 | 0.930 | O 69% |
| 69 | 5.88 to 6.02 | 1.38 | 0.11 | 0.928 | O 69% |
| 70 | 5.94 to 6.08 | 1.39 | 0.11 | 0.926 | O 69% |
| 71 | 6.01 to 6.16 | 1.41 | 0.09 | 0.925 | O 68% |
| 72 | 6.09 to 6.22 | 1.45 | 0.11 | 0.923 | O 68% |
| 73 | 6.12 to 6.31 | 1.43 | 0.10 | 0.922 | O 69% |
| 74 | 6.21 to 6.37 | 1.42 | 0.10 | 0.920 | O 69% |
| 75 | 6.26 to 6.48 | 1.41 | 0.11 | 0.917 | O 70% |
| 76 | 6.36 to 6.58 | 1.44 | 0.10 | 0.915 | O 72% |
| 77 | 6.44 to 6.65 | 1.45 | 0.10 | 0.913 | O 72% |
| 78 | 6.55 to 6.74 | 1.45 | 0.09 | 0.911 | O 72% |
| 79 | 6.66 to 6.85 | 1.42 | 0.08 | 0.908 | O 74% |
| 80 | 6.74 to 6.95 | 1.44 | 0.10 | 0.906 | O 73% |
| 81 | 6.81 to 7.04 | 1.46 | 0.09 | 0.904 | O 74% |
| 82 | 6.93 to 7.13 | 1.42 | 0.11 | 0.901 | O 73% |
| 83 | 7.01 to 7.19 | 1.48 | 0.13 | 0.899 | O 72% |
| 84 | 7.12 to 7.27 | 1.47 | 0.17 | 0.897 | O 73% |
| 85 | 7.20 to 7.37 | 1.45 | 0.18 | 0.894 | O 75% |
| 86 | 7.29 to 7.45 | 1.41 | 0.13 | 0.892 | O 74% |
| 87 | 7.38 to 7.58 | 1.37 | 0.13 | 0.889 | O 76% |
| 88 | 7.43 to 7.66 | 1.40 | 0.12 | 0.886 | O 73% |
| 89 | 7.55 to 7.75 | 1.36 | 0.12 | 0.884 | O 71% |
| 90 | 7.70 to 7.83 | 1.24 | 0.13 | 0.881 | O 69% |
| 91 | 7.75 to 7.94 | 1.20 | 0.14 | 0.878 | O 71% |
| 92 | 7.86 to 8.04 | 1.25 | 0.13 | 0.875 | O 75% |
| 93 | 7.93 to 8.13 | 1.13 | 0.12 | 0.873 | O 74% |
| 94 | 8.03 to 8.21 | 1.03 | 0.13 | 0.870 | O 74% |
| 95 | 8.11 to 8.30 | 1.00 | 0.11 | 0.868 | O 76% |
| 96 | 8.20 to 8.43 | 1.01 | 0.11 | 0.865 | O 77% |
| 97 | 8.28 to 8.50 | 1.00 | 0.13 | 0.863 | O 77% |
| 98 | 8.35 to 8.60 | 0.99 | 0.13 | 0.860 | O 78% |
| 99 | 8.46 to 8.68 | 0.90 | 0.15 | 0.857 | O 79% |
| 100 | 8.58 to 8.81 | 0.87 | 0.10 | 0.853 | O 76% |
| 101 | 8.68 to 8.91 | 0.90 | 0.09 | 0.850 | O 76% |
| 102 | 8.85 to 9.03 | 0.84 | 0.08 | 0.845 | O 77% |
| 103 | 8.98 to 9.14 | 0.84 | 0.08 | 0.842 | O 73% |
| 104 | 9.06 to 9.29 | 0.93 | 0.15 | 0.838 | O 70% |
| 105 | 9.20 to 9.42 | 0.92 | 0.19 | 0.834 | O 70% |
| 106 | 9.31 to 9.53 | 0.92 | 0.18 | 0.831 | O 72% |
| 107 | 9.42 to 9.67 | 0.79 | 0.11 | 0.827 | O 78% |
| 108 | 9.50 to 9.72 | 0.87 | 0.16 | 0.824 | O 77% |
| 109 | 9.63 to 9.84 | 0.75 | 0.12 | 0.821 | O 84% |
| 110 | 9.71 to 9.88 | 0.71 | 0.08 | 0.818 | O 85% |
| 111 | 9.85 to 10.04 | 0.66 | 0.08 | 0.814 | O 87% |
| 112 | 9.94 to 10.11 | 0.66 | 0.09 | 0.811 | O 86% |
| 113 | 10.01 to 10.20 | 0.66 | 0.09 | 0.808 | O 87% |
| 114 | 10.11 to 10.27 | 0.64 | 0.11 | 0.805 | O 85% |
| 115 | 10.21 to 10.43 | 0.72 | 0.10 | 0.801 | O 83% |
| 116 | 10.31 to 10.62 | 0.75 | 0.13 | 0.795 | O 84% |
| 117 | 10.48 to 10.79 | 0.71 | 0.11 | 0.788 | O 82% |
| 118 | 10.78 to 10.94 | 0.66 | 0.11 | 0.782 | O 79% |
| 119 | 10.81 to 11.13 | 0.66 | 0.11 | 0.777 | O 80% |
| 120 | 10.95 to 11.25 | 0.72 | 0.12 | 0.773 | O 81% |
| 121 | 11.13 to 11.34 | 0.70 | 0.09 | 0.769 | O 84% |
| 122 | 11.25 to 11.42 | 0.63 | 0.08 | 0.766 | O 84% |
| 123 | 11.35 to 11.51 | 0.68 | 0.08 | 0.762 | O 84% |
| 124 | 11.48 to 11.66 | 0.67 | 0.06 | 0.758 | O 83% |
| 125 | 11.64 to 11.94 | 0.70 | 0.07 | 0.749 | O 83% |
| 126 | 11.83 to 12.07 | 0.69 | 0.07 | 0.744 | O 81% |
| 127 | 11.95 to 12.19 | 0.69 | 0.08 | 0.738 | O 82% |
| 128 | 12.12 to 12.30 | 0.72 | 0.05 | 0.734 | O 83% |
| 129 | 12.29 to 12.50 | 0.70 | 0.07 | 0.728 | O 82% |
| 130 | 12.41 to 12.66 | 0.73 | 0.07 | 0.722 | O 84% |
| 131 | 12.62 to 12.78 | 0.71 | 0.05 | 0.717 | O 85% |
| 132 | 12.75 to 12.91 | 0.67 | 0.05 | 0.712 | O 83% |
| 133 | 12.86 to 13.05 | 0.63 | 0.04 | 0.708 | O 82% |
| 134 | 13.00 to 13.27 | 0.66 | 0.10 | 0.701 | O 83% |
| 135 | 13.24 to 13.47 | 0.73 | 0.28 | 0.693 | O 84% |
| 136 | 13.42 to 14.14 | 1.28 | 0.54 | 0.676 | O 87% |
| 137 | 14.05 to 14.21 | 0.25 | 0.14 | 0.664 | O 70% |
| 138 | 14.15 to 14.36 | 0.42 | 0.37 | 0.661 | O 72% |
| 139 | 14.28 to 14.51 | 0.71 | 0.34 | 0.654 | O 79% |
| 140 | 14.43 to 14.61 | 0.49 | 0.16 | 0.649 | O 77% |
| 141 | 14.51 to 14.87 | 0.58 | 0.20 | 0.645 | O 77% |
| 142 | 14.68 to 15.42 | 1.31 | 0.52 | 0.633 | O 86% |
| 143 | 15.42 to 15.56 | 0.50 | 0.15 | 0.614 | O 79% |
| 144 | 15.49 to 16.20 | 0.98 | 0.57 | 0.595 | O 74% |
| 145 | 16.11 to 16.36 | 0.45 | 0.13 | 0.588 | O 63% |
| 146 | 16.21 to 16.54 | 0.71 | 0.27 | 0.582 | O 68% |
| 147 | 16.52 to 16.88 | 0.82 | 0.41 | 0.571 | O 69% |
| 148 | 16.90 to 17.39 | 1.82 | 0.28 | 0.553 | O 91% |
| 149 | 17.21 to 17.73 | 1.87 | 0.22 | 0.542 | O 93% |
| 150 | 17.64 to 18.34 | 1.83 | 0.09 | 0.525 | O 95% |
| 151 | 18.52 to 19.08 | 1.63 | 0.06 | 0.495 | O 92% |
| 152 | 19.11 to 19.62 | 1.40 | 0.11 | 0.475 | O 91% |
| 153 | 19.96 to 20.05 | 0.22 | 0.04 | 0.454 | O 90% |
| 154 | 20.02 to 20.18 | 0.29 | 0.08 | 0.450 | O 90% |
| 155 | 20.51 to 20.71 | 0.55 | 0.16 | 0.432 | O 91% |
| 156 | 20.70 to 20.88 | 0.57 | 0.16 | 0.428 | O 92% |
| 157 | 21.01 to 21.71 | 0.00 | 0.12 | 0.410 | O 81% |
| 158 | 21.57 to 22.04 | −0.20 | 0.14 | 0.395 | O 78% |
| 159 | 21.99 to 22.36 | 0.25 | 0.22 | 0.383 | O 82% |
| 160 | 22.79 to 23.06 | 0.47 | 0.15 | 0.363 | O 83% |
| 161 | 23.14 to 23.46 | 0.33 | 0.09 | 0.352 | O 83% |
| 162 | 23.51 to 23.75 | 0.35 | 0.07 | 0.342 | O 81% |
| 163 | 23.73 to 23.95 | 0.39 | 0.06 | 0.336 | O 83% |
| 164 | 23.99 to 24.25 | 0.24 | 0.06 | 0.328 | O 85% |
| 165 | 24.31 to 24.54 | 0.43 | 0.12 | 0.319 | O 84% |
| 166 | 24.46 to 24.67 | 0.44 | 0.12 | 0.316 | O 84% |
| 167 | 24.54 to 24.78 | 0.44 | 0.09 | 0.313 | O 84% |
| 168 | 24.72 to 25.07 | 0.46 | 0.08 | 0.308 | O 82% |
| 169 | 24.96 to 25.45 | 0.47 | 0.11 | 0.301 | O 81% |
| 170 | 25.26 to 25.71 | 0.48 | 0.16 | 0.289 | O 82% |
| 171 | 25.65 to 26.04 | 0.52 | 0.17 | 0.285 | O 82% |
| 172 | 26.03 to 26.23 | 0.76 | 0.02 | 0.276 | O 85% |
| 173 | 26.24 to 26.42 | 0.76 | 0.03 | 0.271 | O 88% |
| 174 | 26.60 to 26.73 | 0.49 | 0.07 | 0.263 | O 88% |
| 175 | 26.73 to 26.90 | 0.41 | 0.12 | 0.260 | O 84% |
| 176 | 26.81 to 27.09 | 0.30 | 0.09 | 0.255 | O 78% |
| 177 | 27.03 to 27.56 | 0.36 | 0.08 | 0.250 | O 75% |
| 178 | 30.01 to 30.30 | 0.35 | 0.00 | 0.191 | O 52% |
| 179 | 30.57 to 30.81 | 0.31 | 0.00 | 0.181 | O 52% |
| 180 | 31.00 to 31.26 | 0.35 | 0.00 | 0.174 | O 52% |

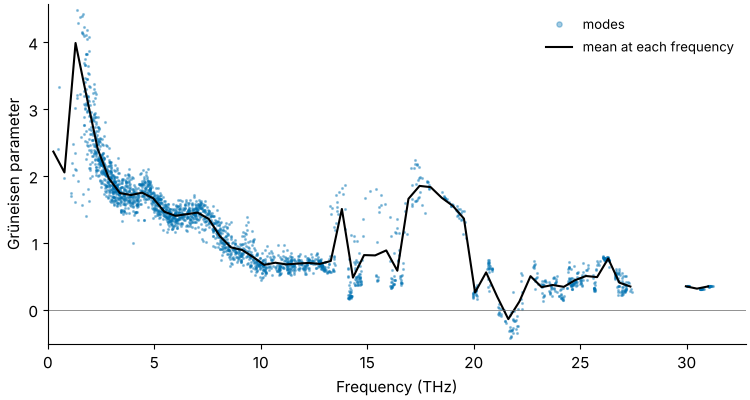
The volume Grüneisen parameters of 2,500 modes of F1 picked at random from the mesh, of which 18 lie outside the plot. A positive one softens as the crystal swells. Modes with a negative one hold 0.5% of the heat capacity at 300 K.

### Expansion to first order

Warming at a fixed cell builds up a thermal pressure, positive in compression, whose slope with temperature is Σ c·γᵢ/V over the modes, where c is a mode's heat capacity. Letting the cell yield turns that into α = S·Σ c·γ/V. At 300 K, Cv = 2.3485 k per atom and V = 14.251 Å³ per atom, so Cv/V = 2.2752 MPa/K.

| Direction | γ, weighted by heat capacity | Thermal pressure's slope (MPa/K) | α (10⁻⁶/K) |
| --- | --- | --- | --- |
| xx | 1.649 | 3.751 | 11.49 |
| yy | 1.310 | 2.982 | 10.63 |
| zz | 1.358 | 3.089 | 12.13 |
| yz | 0.135 | 0.307 | 7.24 |
| xz | 0.032 | 0.072 | 0.33 |
| xy | 0.073 | 0.167 | 5.82 |

The first three add up to a volume coefficient of 34.3×10⁻⁶/K, and the shears are engineering strains. The tensor's principal values are 6.6, 11.6, 16.0×10⁻⁶/K. Zero-point motion alone swells the static cell by 0.63% in volume. The heat capacity at constant pressure adds T·V·α·C·α, which is 0.0358 k per atom at 300 K.

| T (K) | γ = αBV/Cv | α along a (10⁻⁶/K) | along b | along c | α volume | Volume over the static one (%) | Cp (J/(K mol of atoms)) |
| --- | --- | --- | --- | --- | --- | --- | --- |
| 30 | 2.502 | 1.66 | 1.87 | 2.73 | 5.37 | 0.636 | 1.732 |
| 40 | 2.302 | 2.74 | 3.03 | 4.37 | 8.73 | 0.643 | 3.064 |
| 50 | 2.166 | 3.74 | 4.10 | 5.84 | 11.79 | 0.653 | 4.401 |
| 75 | 1.944 | 5.75 | 6.26 | 8.66 | 17.89 | 0.691 | 7.447 |
| 100 | 1.801 | 7.22 | 7.86 | 10.55 | 22.20 | 0.741 | 9.991 |
| 125 | 1.701 | 8.30 | 9.05 | 11.85 | 25.31 | 0.801 | 12.080 |
| 150 | 1.627 | 9.12 | 9.96 | 12.78 | 27.64 | 0.867 | 13.801 |
| 200 | 1.527 | 10.25 | 11.20 | 13.99 | 30.82 | 1.014 | 16.450 |
| 250 | 1.461 | 10.99 | 11.98 | 14.72 | 32.87 | 1.174 | 18.379 |
| 300 | 1.416 | 11.49 | 12.48 | 15.19 | 34.26 | 1.342 | 19.824 |
| 350 | 1.383 | 11.85 | 12.83 | 15.51 | 35.24 | 1.516 | 20.926 |
| 400 | 1.359 | 12.12 | 13.08 | 15.74 | 35.95 | 1.694 | 21.781 |
| 450 | 1.341 | 12.31 | 13.26 | 15.91 | 36.48 | 1.875 | 22.455 |
| 500 | 1.328 | 12.46 | 13.40 | 16.03 | 36.89 | 2.058 | 22.996 |
| 600 | 1.309 | 12.67 | 13.58 | 16.20 | 37.45 | 2.430 | 23.806 |
| 700 | 1.297 | 12.81 | 13.70 | 16.31 | 37.82 | 2.807 | 24.383 |
| 800 | 1.288 | 12.90 | 13.78 | 16.38 | 38.06 | 3.186 | 24.820 |
| 900 | 1.283 | 12.97 | 13.84 | 16.43 | 38.24 | 3.568 | 25.168 |
| 1000 | 1.278 | 13.01 | 13.88 | 16.47 | 38.36 | 3.951 | 25.458 |

Under 30 K the mesh is too coarse for the few modes that count.

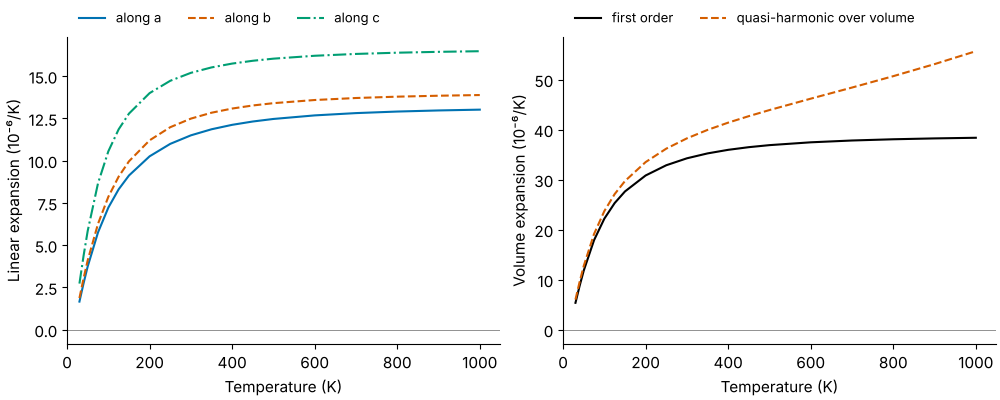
The coefficients of thermal expansion of F1, along the conventional cell's axes to first order (left) and of its volume (right). The quasi-harmonic curve ends where its least free energy leaves the volumes in the fit, or at 1,000 K.

### The quasi-harmonic approximation over volume

At each of these volumes the cell's shape and the atoms were relaxed in the static potential, and the phonons were calculated again. Energies are in meV per atom, the static one being measured from the static minimum.

| Change (%) | Volume (Å³/atom) | Static energy | Static pressure (GPa) | Lowest mode (THz) | Mean (THz) | Phonons' free energy at 0 K | 300 K | 600 K | 900 K | In the fit |
| --- | --- | --- | --- | --- | --- | --- | --- | --- | --- | --- |
| −3.5 | 13.753 | 5.39 | 3.549 | 0.24 | 10.414 | 64.61 | 31.21 | −63.63 | −195.31 | yes |
| −2.0 | 13.966 | 1.72 | 1.967 | 0.24 | 10.286 | 63.81 | 29.58 | −66.57 | −199.63 | yes |
| −1.0 | 14.109 | 0.42 | 0.962 | 0.23 | 10.201 | 63.28 | 28.48 | −68.56 | −202.54 | yes |
| 0.0 | 14.251 | 0.00 | 0.000 | 0.22 | 10.116 | 62.75 | 27.36 | −70.59 | −205.52 | yes |
| 1.0 | 14.394 | 0.41 | −0.919 | 0.20 | 10.031 | 62.23 | 26.24 | −72.63 | −208.52 | yes |
| 2.0 | 14.536 | 1.62 | −1.797 | 0.20 | 9.947 | 61.70 | 25.10 | −74.69 | −211.55 | yes |
| 3.5 | 14.750 | 4.86 | −3.035 | 0.18 | 9.822 | 60.93 | 23.37 | −77.85 | −216.19 | yes |
| 5.0 | 14.964 | 9.68 | −4.176 | 0.18 | 9.698 | 60.16 | 21.60 | −81.10 | −220.98 | yes |
| 7.0 | 15.249 | 18.35 | −5.538 | 0.16 | 9.537 | 59.16 | 19.12 | −85.68 | −227.73 | yes |
| 9.5 | 15.605 | 32.16 | −6.665 | 0.03 | 9.384 | 58.21 | 16.31 | −90.96 | −235.53 | no |

Modes that are imaginary or under 0.1 THz are left out of the sums, and take their entropy with them. So the fit uses the longest run of volumes round the static one in which a real lowest mode keeps a third of its frequency, the share that is left out changes by under 0.05%, the cell relaxed, and the results lie on smooth curves.

The static energy is fitted by a third-order Birch–Murnaghan curve, which gives the calculated pressures within 0.04 GPa, and the phonons' free energy by a parabola, which misses it at 300 K by at most 0.025 meV per atom. Their sum F is least at the equilibrium volume. There B = V·∂²F/∂V², α = (∂s/∂V)/B with s the entropy, and Cp = Cv + T·V·B·α².

| T (K) | Volume (Å³/atom) | B (GPa) | α volume (10⁻⁶/K) | The same to first order | Cp (J/(K mol of atoms)) |
| --- | --- | --- | --- | --- | --- |
| 0 | 14.3410 | 92.0 | 0.0 | 0.0 | 0.000 |
| 50 | 14.3444 | 91.7 | 12.7 | 11.8 | 4.476 |
| 75 | 14.3504 | 91.3 | 19.1 | 17.9 | 7.534 |
| 100 | 14.3578 | 90.9 | 23.7 | 22.2 | 10.080 |
| 125 | 14.3672 | 90.5 | 27.1 | 25.3 | 12.171 |
| 150 | 14.3773 | 90.0 | 29.7 | 27.6 | 13.893 |
| 200 | 14.4001 | 89.0 | 33.5 | 30.8 | 16.547 |
| 250 | 14.4256 | 88.0 | 36.2 | 32.9 | 18.483 |
| 300 | 14.4521 | 87.0 | 38.2 | 34.3 | 19.937 |
| 350 | 14.4805 | 85.9 | 39.9 | 35.2 | 21.052 |
| 400 | 14.5101 | 84.9 | 41.4 | 36.0 | 21.924 |
| 450 | 14.5404 | 83.8 | 42.7 | 36.5 | 22.619 |
| 500 | 14.5722 | 82.6 | 43.9 | 36.9 | 23.185 |
| 600 | 14.6380 | 80.4 | 46.2 | 37.5 | 24.061 |
| 700 | 14.7073 | 78.1 | 48.4 | 37.8 | 24.725 |
| 800 | 14.7802 | 75.7 | 50.7 | 38.1 | 25.275 |
| 900 | 14.8573 | 73.2 | 53.1 | 38.2 | 25.766 |
| 1000 | 14.9381 | 70.7 | 55.7 | 38.4 | 26.233 |

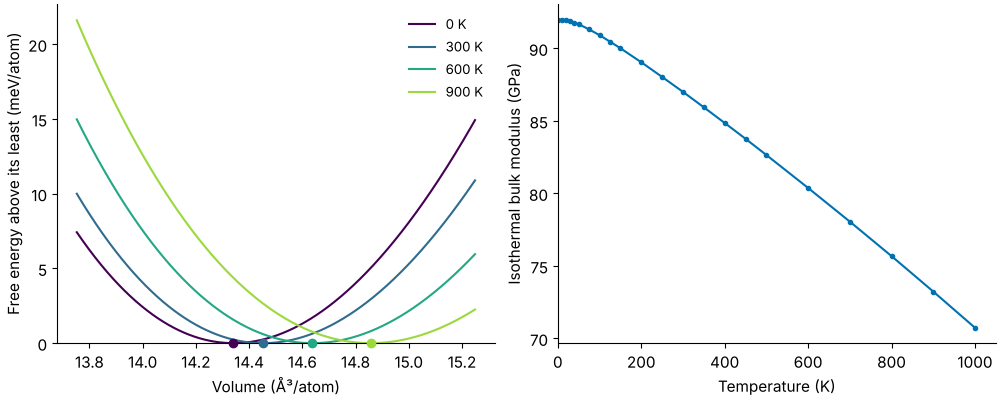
The fitted quasi-harmonic free energy of F1 against volume, each curve measured from its own lowest value, with a dot on each minimum that lies inside the range (left). The bulk modulus is the curvature at the minimum (right).

### Error bars

The first-order calculation was repeated with a supercell of 1260 atoms, a mesh of 4×6×4 and strains of ±1.0%. Its lowest mode is 0.43 THz. At 300 K the two runs give the following.

| Run | α along a (10⁻⁶/K) | along b | along c | α volume | γ = αBV/Cv | Static B (GPa) | Cp (J/(K mol of atoms)) | Entropy (J/(K mol of atoms)) |
| --- | --- | --- | --- | --- | --- | --- | --- | --- |
| Main | 11.49 | 12.48 | 15.19 | 34.26 | 1.42 | 94.03 | 19.82 | 23.38 |
| Repeated | 11.40 | 12.50 | 14.83 | 34.25 | 1.42 | 94.07 | 19.82 | 23.39 |

The fit over volume was repeated without an outer volume.

| Fit | B (GPa) | α volume (10⁻⁶/K) |
| --- | --- | --- |
| All volumes | 87.00 | 38.25 |
| Without the smallest | 87.08 | 38.04 |
| Without the largest | 87.66 | 37.73 |

The potential was tested against r²SCAN+rVV10 in a cell of 60 atoms of F1, at rest and with every atom moved at random by about 0.06 Å along each axis, one way and then the opposite way. The part of the forces that changes sign is harmonic, and the part that keeps its sign is anharmonic.

| Part | DFT's rms force (eV/Å) | The potential's over DFT's, by least squares | Rms miss |
| --- | --- | --- | --- |
| Harmonic | 1.3969 | 0.99 | 3% |
| Anharmonic | 0.3554 | 1.00 | 5% |

Scaling each set of constants to match DFT gives a further row. The expansion goes as the cubic constants over the square of the harmonic ones, γ as their plain ratio, B as the harmonic ones, and the entropy as −1.5R times their logarithm.

| Value | Source | Arithmetic | Change |
| --- | --- | --- | --- |
| Volume expansion, first order (10⁻⁶/K) | supercell, mesh and strain | 34.25 − 34.26 | −0.01 |
| Volume expansion, first order (10⁻⁶/K) | the two theories | 38.25 − 34.26 | 3.99 |
| Volume expansion, first order (10⁻⁶/K) | the overall force ratio to DFT | 34.26 × (0.99²/1.00 − 1) | −0.68 |
| Volume expansion, quasi-harmonic over volume (10⁻⁶/K) | the two theories | 34.26 − 38.25 | −3.99 |
| Volume expansion, quasi-harmonic over volume (10⁻⁶/K) | the fit's range | 37.73 − 38.25 | −0.52 |
| Volume expansion, quasi-harmonic over volume (10⁻⁶/K) | the overall force ratio to DFT | 38.25 × (0.99²/1.00 − 1) | −0.76 |
| Grüneisen parameter, αBV/Cv | supercell, mesh and strain | 1.42 − 1.42 | 0.00 |
| Grüneisen parameter, αBV/Cv | the two theories | 3.99 × 0.0413, which is BV/Cv in 10⁶ K | 0.16 |
| Grüneisen parameter, αBV/Cv | the overall force ratio to DFT | 1.42 × (0.99/1.00 − 1) | −0.01 |
| Cp (J/(K mol of atoms)) | supercell, mesh and strain | 19.82 − 19.82 | 0.00 |
| Cp (J/(K mol of atoms)) | the expansion's bar | 2 × 4.05/34.26 × 0.30, which is Cp − Cv | 0.07 |
| Vibrational entropy (J/(K mol of atoms)) | supercell, mesh and strain | 23.39 − 23.38 | 0.01 |
| Vibrational entropy (J/(K mol of atoms)) | the overall force ratio to DFT | 1.5R × ln 0.99 | −0.13 |
| Static bulk modulus (GPa) | supercell, mesh and strain | 94.07 − 94.03 | 0.04 |
| Static bulk modulus (GPa) | the overall force ratio to DFT | 94.03 × (1/0.99 − 1) | 0.95 |
| Bulk modulus, quasi-harmonic over volume (GPa) | the fit's range | 87.66 − 87.00 | 0.66 |
| Bulk modulus, quasi-harmonic over volume (GPa) | the overall force ratio to DFT | 87.00 × (1/0.99 − 1) | 0.88 |

A value's bar is the root of the sum of the squares of its changes, and at least one in the last place that is printed.

## The polymorph's values

| At 300 K | Value | Error bar | The bar covers |
| --- | --- | --- | --- |
| Volume expansion, first order (10⁻⁶/K) | 34.3 | ±4.0 | supercell, mesh and strain; the two theories; the overall force ratio to DFT |
| Volume expansion, quasi-harmonic over volume (10⁻⁶/K) | 38.2 | ±4.1 | the two theories; the fit's range; the overall force ratio to DFT |
| Grüneisen parameter, αBV/Cv | 1.42 | ±0.16 | supercell, mesh and strain; the two theories; the overall force ratio to DFT |
| Cp (J/(K mol of atoms)) | 19.82 | ±0.07 | supercell, mesh and strain; the expansion's bar |
| Vibrational entropy (J/(K mol of atoms)) | 23.38 | ±0.13 | supercell, mesh and strain; the overall force ratio to DFT |
| Static bulk modulus (GPa) | 94.0 | ±1.0 | supercell, mesh and strain; the overall force ratio to DFT |
| Bulk modulus, quasi-harmonic over volume (GPa) | 87.0 | ±1.1 | the fit's range; the overall force ratio to DFT |
| Cp (J/(g K)) | 0.370 | ±0.001 | supercell, mesh and strain; the expansion's bar |
| Debye temperature of the hot limit, from the mean square frequency (K) | 781 | not calculated | nothing |

The linear expansion of F1 at 300 K, to first order and in 10⁻⁶/K, is:

| Run | Along a | Along b | Along c | Least principal value | Middle | Greatest |
| --- | --- | --- | --- | --- | --- | --- |
| Main | 11.5 | 12.5 | 15.2 | 6.6 | 11.6 | 16.0 |
| Repeated with other settings | 11.4 | 12.5 | 14.8 | 7.0 | 11.6 | 15.6 |

No bar covers anharmonicity beyond the quasi-harmonic level or the functional's error. The test against DFT enters only as overall ratios of the forces in a fixed cell, and strains nothing, so the potential's error can be far over these bars, most of all in the bulk modulus. No separate long-range electric term is added to the phonons, so the splitting of longitudinal from transverse optical modes is missing at Γ and rough near it. Values above room temperature assume that the phase survives.
